# Thermoelectric transport: BaEuZnBr6, polymorph S267

The bands are VASP's, in r²SCAN, with a Hubbard U where the polymorph has one.

The nominal charges in BaEuZnBr6 are Ba +2, Eu +2, Zn +2 and Br -1.

## Thermoelectric transport in BaEuZnBr6 (S267)

The values are those of state S267, which stands for the polymorph. The bands, and any rates of scattering, are those of the calculation of the carriers.

### From the bands alone

The Seebeck coefficient S is the mean entropy that a carrier takes with it, over its charge. It depends on how the time between collisions changes with energy, and not on its size, so with few carriers, all of one kind, the bands nearly settle it. Rigid bands are filled to each doping. Two simple models show how much it hangs on the scattering: one time for all carriers, and a rate in proportion to the density of states, as sound waves give. σ/τ is the conductivity for each second of that one time. A mean S is tr(σS)/tr σ, in which each direction counts by its conductivity, so off-diagonal terms can put it outside the three entries shown. The second model's rate can turn the sign of S, which is that model's doing and no prediction. Where heat excites about as many carriers as the doping gives, electrons and holes cancel in S, which then hangs on the gap and on the ratio of their times.

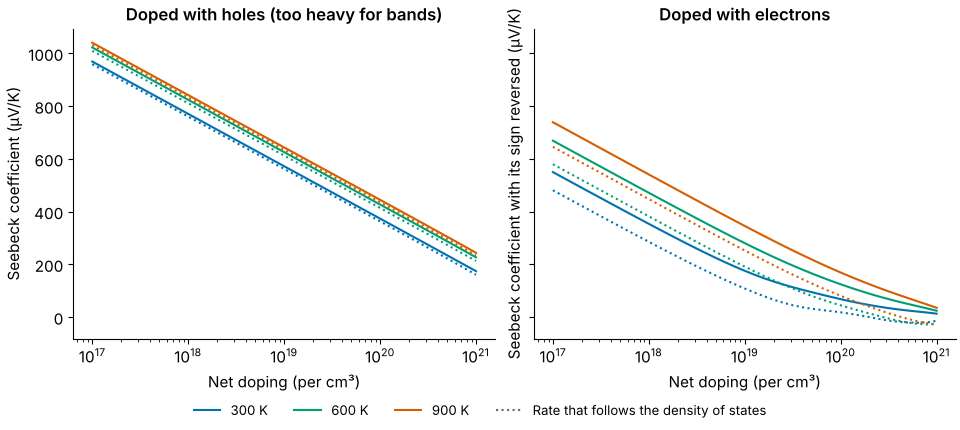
The Seebeck coefficient of BaEuZnBr6 (S267) from its bands alone, for grains side by side. Solid lines give every carrier the same time between collisions, and dotted ones a rate of scattering in proportion to the density of states. Where the carriers are too heavy for bands, the values are only formal.

With holes, which are too heavy for band transport, so that these are formal values, BoltzTraP2's sums give the following, with S in μV/K:

| T (K) | Net doping per cm³ | Fermi level into the band (eV) | S xx | S yy | S zz | Mean S | Mean S in the second model | σ/τ (S/(m s)) |
| --- | --- | --- | --- | --- | --- | --- | --- | --- |
| 300 | 10¹⁷ | −0.269 | +1015 | +956 | +961 | +969 | +959 | 3.93×10¹² |
| 300 | 3×10¹⁷ | −0.241 | +920 | +861 | +866 | +874 | +864 | 1.18×10¹³ |
| 300 | 10¹⁸ | −0.210 | +817 | +758 | +762 | +771 | +761 | 3.93×10¹³ |
| 300 | 3×10¹⁸ | −0.181 | +722 | +663 | +668 | +676 | +666 | 1.18×10¹⁴ |
| 300 | 10¹⁹ | −0.150 | +618 | +559 | +564 | +572 | +562 | 3.92×10¹⁴ |
| 300 | 3×10¹⁹ | −0.122 | +524 | +464 | +469 | +478 | +467 | 1.17×10¹⁵ |
| 300 | 10²⁰ | −0.090 | +420 | +360 | +365 | +374 | +363 | 3.86×10¹⁵ |
| 300 | 3×10²⁰ | −0.061 | +325 | +265 | +271 | +279 | +268 | 1.11×10¹⁶ |
| 300 | 10²¹ | −0.028 | +222 | +158 | +167 | +174 | +161 | 3.25×10¹⁶ |
| 600 | 10¹⁷ | −0.579 | +1053 | +1009 | +1013 | +1022 | +1009 | 1.52×10¹² |
| 600 | 3×10¹⁷ | −0.522 | +958 | +915 | +918 | +928 | +915 | 4.55×10¹² |
| 600 | 10¹⁸ | −0.460 | +854 | +811 | +815 | +824 | +811 | 1.52×10¹³ |
| 600 | 3×10¹⁸ | −0.403 | +759 | +716 | +720 | +729 | +716 | 4.55×10¹³ |
| 600 | 10¹⁹ | −0.341 | +656 | +612 | +616 | +626 | +613 | 1.52×10¹⁴ |
| 600 | 3×10¹⁹ | −0.284 | +561 | +518 | +521 | +531 | +518 | 4.54×10¹⁴ |
| 600 | 10²⁰ | −0.222 | +457 | +414 | +417 | +427 | +414 | 1.50×10¹⁵ |
| 600 | 3×10²⁰ | −0.164 | +362 | +318 | +322 | +332 | +319 | 4.42×10¹⁵ |
| 600 | 10²¹ | −0.100 | +257 | +213 | +217 | +227 | +213 | 1.37×10¹⁶ |
| 900 | 10¹⁷ | −0.896 | +1061 | +1030 | +1032 | +1040 | +1031 | 9.09×10¹¹ |
| 900 | 3×10¹⁷ | −0.811 | +966 | +935 | +937 | +946 | +937 | 2.73×10¹² |
| 900 | 10¹⁸ | −0.717 | +862 | +832 | +833 | +842 | +833 | 9.09×10¹² |
| 900 | 3×10¹⁸ | −0.632 | +768 | +737 | +738 | +747 | +738 | 2.73×10¹³ |
| 900 | 10¹⁹ | −0.539 | +664 | +633 | +635 | +644 | +634 | 9.08×10¹³ |
| 900 | 3×10¹⁹ | −0.453 | +569 | +538 | +540 | +549 | +540 | 2.72×10¹⁴ |
| 900 | 10²⁰ | −0.360 | +465 | +434 | +436 | +445 | +436 | 9.02×10¹⁴ |
| 900 | 3×10²⁰ | −0.274 | +370 | +339 | +341 | +350 | +341 | 2.67×10¹⁵ |
| 900 | 10²¹ | −0.178 | +264 | +233 | +235 | +244 | +235 | 8.44×10¹⁵ |

With four different tenths of the k-points left out of the fit, the mean S at 300 K and 10¹⁹ holes per cm³ is +572.1, +572.1, +572.2 and +572.0.

With electrons, BoltzTraP2's sums give the following, with S in μV/K:

| T (K) | Net doping per cm³ | Fermi level into the band (eV) | S xx | S yy | S zz | Mean S | Mean S in the second model | σ/τ (S/(m s)) |
| --- | --- | --- | --- | --- | --- | --- | --- | --- |
| 300 | 10¹⁷ | −0.099 | −551 | −549 | −549 | −550 | −481 | 5.27×10¹⁵ |
| 300 | 3×10¹⁷ | −0.070 | −457 | −455 | −455 | −456 | −387 | 1.58×10¹⁶ |
| 300 | 10¹⁸ | −0.038 | −355 | −353 | −353 | −354 | −286 | 5.24×10¹⁶ |
| 300 | 3×10¹⁸ | −0.006 | −265 | −263 | −263 | −264 | −197 | 1.56×10¹⁷ |
| 300 | 10¹⁹ | +0.037 | −177 | −175 | −174 | −176 | −109 | 5.04×10¹⁷ |
| 300 | 3×10¹⁹ | +0.091 | −118 | −116 | −114 | −116 | −47 | 1.41×10¹⁸ |
| 300 | 10²⁰ | +0.176 | −72 | −68 | −64 | −68 | −18 | 4.03×10¹⁸ |
| 300 | 3×10²⁰ | +0.288 | −43 | −37 | −23 | −35 | +12 | 8.74×10¹⁸ |
| 300 | 10²¹ | +0.446 | −21 | −10 | −5 | −13 | +14 | 1.46×10¹⁹ |
| 600 | 10¹⁷ | −0.265 | −675 | −669 | −663 | −669 | −580 | 4.42×10¹⁵ |
| 600 | 3×10¹⁷ | −0.208 | −580 | −575 | −568 | −575 | −485 | 1.32×10¹⁶ |
| 600 | 10¹⁸ | −0.145 | −477 | −472 | −465 | −472 | −382 | 4.40×10¹⁶ |
| 600 | 3×10¹⁸ | −0.086 | −384 | −379 | −372 | −379 | −289 | 1.31×10¹⁷ |
| 600 | 10¹⁹ | −0.019 | −287 | −281 | −274 | −281 | −192 | 4.29×10¹⁷ |
| 600 | 3×10¹⁹ | +0.052 | −206 | −200 | −191 | −199 | −112 | 1.22×10¹⁸ |
| 600 | 10²⁰ | +0.149 | −133 | −125 | −113 | −125 | −45 | 3.52×10¹⁸ |
| 600 | 3×10²⁰ | +0.266 | −82 | −72 | −53 | −71 | +3 | 7.80×10¹⁸ |
| 600 | 10²¹ | +0.436 | −35 | −20 | −10 | −24 | +26 | 1.37×10¹⁹ |
| 900 | 10¹⁷ | −0.466 | −749 | −739 | −727 | −739 | −646 | 3.48×10¹⁵ |
| 900 | 3×10¹⁷ | −0.381 | −655 | −645 | −632 | −644 | −551 | 1.04×10¹⁶ |
| 900 | 10¹⁸ | −0.287 | −551 | −541 | −528 | −541 | −448 | 3.47×10¹⁶ |
| 900 | 3×10¹⁸ | −0.201 | −457 | −447 | −434 | −447 | −354 | 1.04×10¹⁷ |
| 900 | 10¹⁹ | −0.105 | −356 | −346 | −333 | −346 | −253 | 3.41×10¹⁷ |
| 900 | 3×10¹⁹ | −0.012 | −268 | −258 | −244 | −257 | −165 | 9.81×10¹⁷ |
| 900 | 10²⁰ | +0.104 | −181 | −170 | −154 | −169 | −81 | 2.89×10¹⁸ |
| 900 | 3×10²⁰ | +0.233 | −114 | −101 | −82 | −101 | −18 | 6.68×10¹⁸ |
| 900 | 10²¹ | +0.420 | −47 | −32 | −21 | −35 | +28 | 1.24×10¹⁹ |

With four different tenths of the k-points left out of the fit, the mean S at 300 K and 10¹⁹ electrons per cm³ is −175.6, −175.6, −175.7 and −175.6.

### Limits

The error bar on a Seebeck coefficient from the bands alone is its largest change when a tenth of the k-points is left out of the fit. That covers the sampling alone, and not the functional or the model. Spin–orbit coupling is left out of S267, though heavy elements make up much of a band edge in the run that relaxed the cell, so that side's mass is uncertain. U − J is 5.3 eV on Eu f, as fixed by matching HSE06's gap in this compound. The moments were started parallel, as in the lowest of the calculated orders, and the cell ended with 14.0 μB. That state is kept at every temperature. That parts the two spins' edges by over 1.2 eV for holes and 96 meV for electrons. Once heat disorders the moments both spins would count alike, which can double a band's effective density of states and add up to (k/e) ln 2 to the size of its Seebeck coefficient. Spin–orbit coupling is left out, though it's strong in the open f shell of Eu. So the moments are of spin alone, and wherever f states carry the current these values may be off by far more than their error bars. Any open shell's filling is the one in which the run settled, and wasn't compared with others. No power factor is given. Moments that heat has disordered would scatter the carriers and change their bands, which this calculation leaves out. The holes are so heavy that they may hop, and the Seebeck coefficient of a band then doesn't apply. The bands are taken as rigid, and as they are at 0 K. Whether the crystal can be doped so far, or survives these temperatures, isn't decided here.
